# Local structure and the atoms' vibrations: TiRe6Si2O18, polymorph S8

The nominal charges in TiRe6Si2O18 are Ti +4, Re +4, Si +4 and O -2.

The phonons here are calculated in the learned interatomic potential that was used for the structure search.

Total scattering and X-ray absorption fine structure see distances between atoms, blurred by vibration. Neighbours tend to move together, so the blur is less than their separate motions would give. For two atoms joined by the unit vector d, the mean square relative displacement is σ² = d·U₁·d + d·U₂·d − 2⟨(d·u₁)(d·u₂)⟩, where U is an atom's own mean square displacement and the last term is summed over all the phonons with their phases.

## Polymorph S8

The phonons are the learned potential's, from a supercell of 3456 atoms and a mesh of 12×12×2 wave vectors. Distances are those of its static structure, with no thermal expansion.

### Near contacts

Each row is a set of contacts that symmetry makes equal, in the first shell of its two elements. Two elements are listed if their shortest distance is within 1.25 times the larger of their nearest-neighbour distances. A shell ends at the widest gap in their distances that begins within 1.35 times the shortest. σ² is in Å². The last column is the share of the two atoms' separate motion at 300 K that their moving together removes.

| Pair | Length (Å) | In the primitive cell | σ² at 20 K | σ² at 100 K | σ² at 200 K | σ² at 300 K | σ² at 450 K | σ² at 600 K | Correlation |
| --- | --- | --- | --- | --- | --- | --- | --- | --- | --- |
| Si–O | 1.752 | 12 | 0.0024 | 0.0024 | 0.0025 | 0.0027 | 0.0032 | 0.0038 | 39% |
| Si–O | 1.761 | 12 | 0.0024 | 0.0024 | 0.0025 | 0.0028 | 0.0033 | 0.0039 | 37% |
| Ti–O | 1.950 | 12 | 0.0024 | 0.0025 | 0.0027 | 0.0031 | 0.0040 | 0.0049 | 34% |
| Re–O | 1.992 | 24 | 0.0020 | 0.0020 | 0.0021 | 0.0023 | 0.0029 | 0.0035 | 50% |
| Re–O | 2.000 | 24 | 0.0018 | 0.0018 | 0.0019 | 0.0021 | 0.0026 | 0.0031 | 47% |
| Re–O | 2.004 | 24 | 0.0018 | 0.0018 | 0.0019 | 0.0021 | 0.0026 | 0.0032 | 49% |

Where a shell is narrow, a measurement sees its thermal σ² and the static variance of its lengths added together. By kind, and split at any gap of over 0.2 Å, these are:

| Pair | Contacts in the primitive cell | Mean length (Å) | Static variance (Å²) | Thermal σ² at 20 K (Å²) | At 300 K | Range of lengths (Å) | Range of σ² at 300 K |
| --- | --- | --- | --- | --- | --- | --- | --- |
| Si–O | 24 | 1.756 | 0.0000 | 0.0024 | 0.0027 | 1.752 to 1.761 | 0.0027 to 0.0028 |
| Ti–O | 12 | 1.950 | 0.0000 | 0.0024 | 0.0031 | 1.950 to 1.950 | 0.0031 to 0.0031 |
| Re–O | 72 | 1.999 | 0.0000 | 0.0019 | 0.0022 | 1.992 to 2.004 | 0.0021 to 0.0023 |

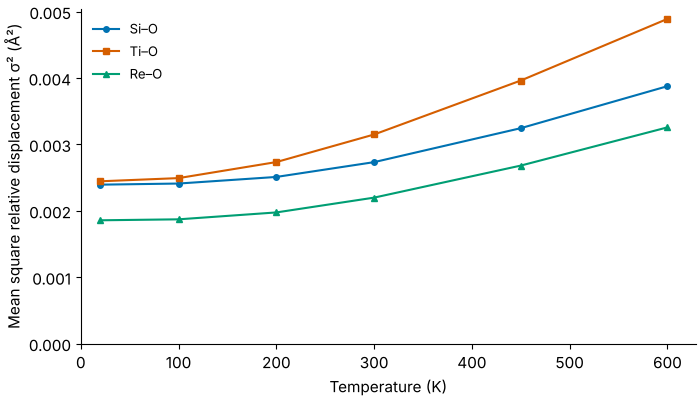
The mean σ² of each kind of near contact in S8. A stiff bond has a small value that rises slowly.

### Pair distribution

Every pair within 13.5 Å adds a Gaussian of variance σ² at its distance. With ρᵢⱼ(r) the pairs of two elements per Å and per atom, each counted from both of its atoms, ρ the atoms per Å³ and w an element's weight, G(r) = Σ wᵢ·wⱼ·ρᵢⱼ(r)/(⟨w⟩²·r) − 4πr·ρ. Here ρ = 1/9.496. For X-rays w is taken as the atomic number, and for neutrons it is the natural element's scattering length in pymatgen's table. That length is negative for Ti, whose pairs with the other elements give negative peaks. At 300 K, in 1/Å²:

| r (Å) | X-rays | neutrons |
| --- | --- | --- |
| 1.20 | −1.59 | −1.59 |
| 1.30 | −1.72 | −1.72 |
| 1.40 | −1.85 | −1.85 |
| 1.50 | −1.99 | −1.99 |
| 1.60 | −2.11 | −2.09 |
| 1.70 | −1.81 | −0.80 |
| 1.80 | −1.84 | −0.68 |
| 1.90 | −0.74 | −1.15 |
| 2.00 | 9.59 | 13.03 |
| 2.10 | −1.65 | −1.28 |
| 2.20 | −2.91 | −2.91 |
| 2.30 | −3.03 | −2.95 |
| 2.40 | −2.93 | −1.20 |
| 2.50 | −2.69 | 1.56 |
| 2.60 | 5.86 | 1.77 |
| 2.70 | 11.36 | 5.15 |
| 2.80 | −2.95 | 1.92 |
| 2.90 | −3.53 | −1.33 |
| 3.00 | −3.77 | −2.34 |
| 3.10 | −3.81 | −3.53 |
| 3.20 | −0.73 | 0.56 |
| 3.30 | 0.32 | 2.08 |
| 3.40 | −0.98 | −1.78 |
| 3.50 | 2.81 | 0.79 |
| 3.60 | 1.86 | −0.07 |
| 3.70 | 0.84 | −0.65 |
| 3.80 | −4.32 | −2.02 |
| 3.90 | −4.78 | −3.70 |
| 4.00 | −3.87 | −2.20 |
| 4.10 | −1.12 | 0.83 |
| 4.20 | −0.54 | 1.47 |
| 4.30 | −0.10 | 1.41 |
| 4.40 | −0.36 | 0.40 |
| 4.50 | 3.31 | 2.99 |
| 4.60 | 19.69 | 7.82 |
| 4.70 | −1.77 | 1.10 |
| 4.80 | −4.92 | −2.25 |
| 4.90 | −5.13 | −4.95 |
| 5.00 | −4.01 | −5.25 |
| 5.10 | −2.03 | −0.09 |
| 5.20 | 10.26 | 7.06 |
| 5.30 | 7.87 | 5.62 |
| 5.40 | −3.45 | −2.67 |
| 5.50 | −4.52 | −3.10 |
| 5.60 | −0.38 | −0.76 |
| 5.70 | 4.21 | 1.46 |
| 5.80 | 0.73 | 0.85 |
| 5.90 | −2.09 | −2.12 |
| 6.00 | −6.27 | −3.67 |
| 6.10 | −7.49 | −5.19 |
| 6.20 | −7.00 | −5.42 |
| 6.30 | −3.07 | −0.60 |
| 6.40 | 17.94 | 10.41 |
| 6.50 | 2.75 | 3.48 |
| 6.60 | −5.39 | −4.59 |
| 6.70 | −2.54 | −1.30 |
| 6.80 | 6.68 | 4.65 |
| 6.90 | 4.36 | 4.49 |
| 7.00 | 14.53 | 7.45 |
| 7.10 | 0.35 | 2.20 |
| 7.20 | −5.71 | −2.12 |
| 7.30 | 0.36 | −1.64 |
| 7.40 | 4.47 | 0.46 |
| 7.50 | −0.23 | −3.62 |
| 7.60 | −6.99 | −3.76 |
| 7.70 | −4.99 | −2.86 |
| 7.80 | −7.19 | −5.38 |
| 7.90 | −2.84 | −2.65 |
| 8.00 | 4.92 | 1.14 |

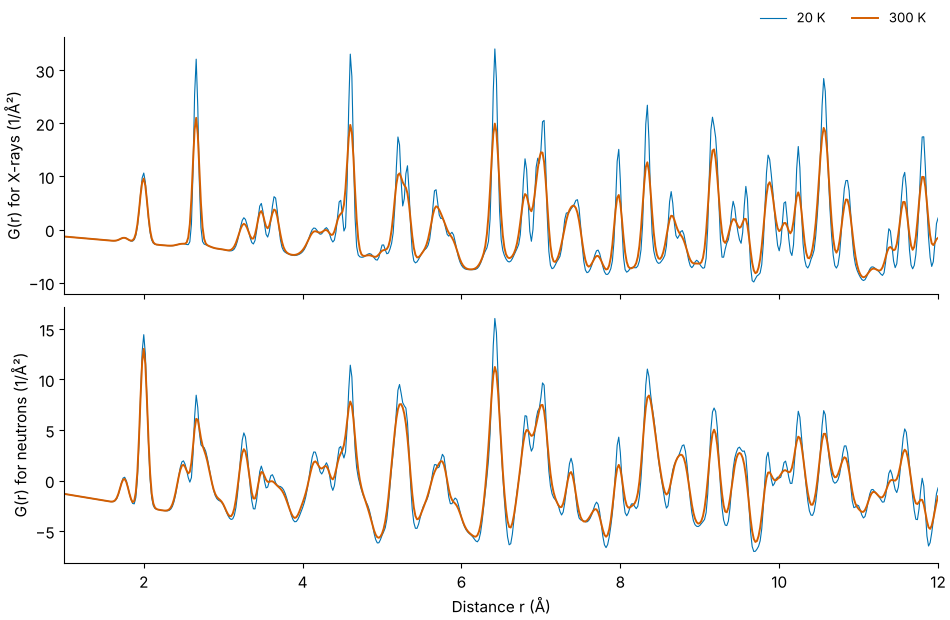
The reduced pair distribution function of S8 at 20 and 300 K, weighted for X-rays and for neutrons. The peaks' widths come from harmonic vibration alone, with no instrument's blur.

### Kinetic energies and isotopes

An atom's kinetic energy K is half of its share of every mode's energy, and its mean force constant is its mass times its mean square angular frequency. K exceeds the classical 3kT/2 by an amount that, when hot, goes as the force constant over the mass, so among one element's sites the stiffest draws the heavy isotopes most. Modes too soft to count elsewhere are given their classical energy here. For a nominal isotope one unit heavier than the element's mean mass m, whether or not it has one, ln β = (K/kT − 3/2)/(m + 1), to first order in the mass. For the first site below at 300 K that is (58.449/25.852 − 1.5)/(16.00 + 1) = 44.76×10⁻³. Between two phases at equilibrium the difference of their 1000 ln β is the vibrational part of the fractionation, per thousand. In the heaviest elements the nucleus's size matters more.

| Element | Atoms | Nearest neighbour (Å) | K at 20 K (meV) | K at 300 K | K at 600 K | Force constant (N/m) | 1000 ln β at 300 K | At 600 K |
| --- | --- | --- | --- | --- | --- | --- | --- | --- |
| O | 12 | 1.950 | 48.440 | 58.449 | 88.398 | 286 | 44.76 | 12.34 |
| O | 12 | 1.752 | 53.988 | 62.508 | 90.875 | 354 | 54.00 | 15.15 |
| O | 12 | 1.761 | 54.272 | 62.642 | 90.939 | 356 | 54.30 | 15.23 |
| Si | 4 | 1.752 | 46.424 | 56.444 | 87.119 | 439 | 23.50 | 6.36 |
| Ti | 2 | 1.950 | 31.318 | 47.390 | 82.059 | 347 | 6.82 | 1.78 |
| Re | 4 | 2.000 | 21.143 | 43.418 | 79.997 | 735 | 0.96 | 0.25 |
| Re | 8 | 1.992 | 20.385 | 43.173 | 79.863 | 694 | 0.91 | 0.24 |

## Limits

The motion is harmonic, so the peaks are symmetric. These values have no error bar of their own. No separate long-range electric term is added to the phonons, so the splitting of longitudinal from transverse optical modes is missing at Γ and rough near it.
